# Thermoelectric transport: Al5N3P2O12, polymorph S2

The bands are VASP's, in r²SCAN, with a Hubbard U where the polymorph has one.

The nominal charges in Al5N3P2O12 are Al +3, N +5, P -3 and O -2.

## Thermoelectric transport in Al5N3P2O12 (S2)

The values are those of state S2, which stands for the polymorph. The bands, and any rates of scattering, are those of the calculation of the carriers.

### From the bands alone

The Seebeck coefficient S is the mean entropy that a carrier takes with it, over its charge. It depends on how the time between collisions changes with energy, and not on its size, so with few carriers, all of one kind, the bands nearly settle it. Rigid bands are filled to each doping. Two simple models show how much it hangs on the scattering: one time for all carriers, and a rate in proportion to the density of states, as sound waves give. σ/τ is the conductivity for each second of that one time. A mean S is tr(σS)/tr σ, in which each direction counts by its conductivity, so off-diagonal terms can put it outside the three entries shown. The second model's rate can turn the sign of S, which is that model's doing and no prediction. Where heat excites about as many carriers as the doping gives, electrons and holes cancel in S, which then hangs on the gap and on the ratio of their times.

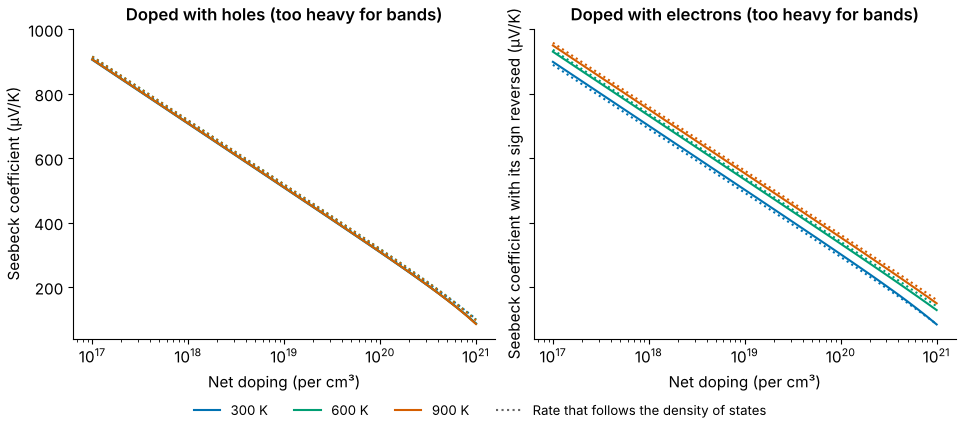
The Seebeck coefficient of Al5N3P2O12 (S2) from its bands alone, for grains side by side. Solid lines give every carrier the same time between collisions, and dotted ones a rate of scattering in proportion to the density of states. Where the carriers are too heavy for bands, the values are only formal.

With holes, which are too heavy for band transport, so that these are formal values, BoltzTraP2's sums give the following, with S in μV/K:

| T (K) | Net doping per cm³ | Fermi level into the band (eV) | S xx | S yy | S zz | Mean S | Mean S in the second model | σ/τ (S/(m s)) |
| --- | --- | --- | --- | --- | --- | --- | --- | --- |
| 300 | 10¹⁷ | −0.246 | +905 | +926 | +902 | +905 | +910 | 6.18×10¹³ |
| 300 | 3×10¹⁷ | −0.218 | +810 | +832 | +807 | +811 | +815 | 1.85×10¹⁴ |
| 300 | 10¹⁸ | −0.186 | +706 | +728 | +703 | +707 | +712 | 6.18×10¹⁴ |
| 300 | 3×10¹⁸ | −0.158 | +611 | +633 | +609 | +612 | +617 | 1.85×10¹⁵ |
| 300 | 10¹⁹ | −0.127 | +507 | +529 | +505 | +508 | +513 | 6.16×10¹⁵ |
| 300 | 3×10¹⁹ | −0.098 | +412 | +434 | +410 | +413 | +418 | 1.84×10¹⁶ |
| 300 | 10²⁰ | −0.066 | +307 | +329 | +305 | +308 | +314 | 6.02×10¹⁶ |
| 300 | 3×10²⁰ | −0.036 | +208 | +231 | +206 | +209 | +216 | 1.71×10¹⁷ |
| 300 | 10²¹ | +0.003 | +84 | +111 | +87 | +87 | +101 | 4.61×10¹⁷ |
| 600 | 10¹⁷ | −0.515 | +905 | +919 | +907 | +907 | +916 | 3.34×10¹³ |
| 600 | 3×10¹⁷ | −0.458 | +811 | +824 | +812 | +812 | +821 | 1.00×10¹⁴ |
| 600 | 10¹⁸ | −0.396 | +707 | +721 | +708 | +708 | +717 | 3.34×10¹⁴ |
| 600 | 3×10¹⁸ | −0.339 | +612 | +626 | +614 | +614 | +623 | 1.00×10¹⁵ |
| 600 | 10¹⁹ | −0.277 | +508 | +522 | +510 | +510 | +519 | 3.33×10¹⁵ |
| 600 | 3×10¹⁹ | −0.220 | +413 | +427 | +415 | +415 | +424 | 9.93×10¹⁵ |
| 600 | 10²⁰ | −0.156 | +308 | +322 | +309 | +309 | +319 | 3.25×10¹⁶ |
| 600 | 3×10²⁰ | −0.096 | +208 | +222 | +210 | +210 | +220 | 9.24×10¹⁶ |
| 600 | 10²¹ | −0.021 | +84 | +99 | +87 | +86 | +99 | 2.47×10¹⁷ |
| 900 | 10¹⁷ | −0.786 | +905 | +915 | +907 | +906 | +915 | 2.28×10¹³ |
| 900 | 3×10¹⁷ | −0.701 | +811 | +820 | +812 | +812 | +821 | 6.83×10¹³ |
| 900 | 10¹⁸ | −0.607 | +707 | +716 | +708 | +708 | +717 | 2.28×10¹⁴ |
| 900 | 3×10¹⁸ | −0.522 | +612 | +622 | +614 | +613 | +622 | 6.82×10¹⁴ |
| 900 | 10¹⁹ | −0.428 | +508 | +518 | +510 | +509 | +518 | 2.27×10¹⁵ |
| 900 | 3×10¹⁹ | −0.343 | +413 | +423 | +415 | +414 | +423 | 6.78×10¹⁵ |
| 900 | 10²⁰ | −0.248 | +308 | +317 | +309 | +309 | +318 | 2.22×10¹⁶ |
| 900 | 3×10²⁰ | −0.158 | +208 | +218 | +210 | +209 | +219 | 6.29×10¹⁶ |
| 900 | 10²¹ | −0.045 | +84 | +94 | +86 | +85 | +97 | 1.67×10¹⁷ |

With four different tenths of the k-points left out of the fit, the mean S at 300 K and 10¹⁹ holes per cm³ is +508.4, +508.3, +508.3 and +508.3.

With electrons, which are too heavy for band transport, so that these are formal values, BoltzTraP2's sums give the following, with S in μV/K:

| T (K) | Net doping per cm³ | Fermi level into the band (eV) | S xx | S yy | S zz | Mean S | Mean S in the second model | σ/τ (S/(m s)) |
| --- | --- | --- | --- | --- | --- | --- | --- | --- |
| 300 | 10¹⁷ | −0.247 | −901 | −899 | −889 | −899 | −890 | 3.66×10¹³ |
| 300 | 3×10¹⁷ | −0.219 | −806 | −804 | −795 | −804 | −795 | 1.10×10¹⁴ |
| 300 | 10¹⁸ | −0.188 | −702 | −701 | −691 | −701 | −691 | 3.66×10¹⁴ |
| 300 | 3×10¹⁸ | −0.159 | −607 | −606 | −596 | −606 | −597 | 1.10×10¹⁵ |
| 300 | 10¹⁹ | −0.128 | −504 | −502 | −492 | −502 | −493 | 3.65×10¹⁵ |
| 300 | 3×10¹⁹ | −0.099 | −408 | −407 | −397 | −407 | −398 | 1.09×10¹⁶ |
| 300 | 10²⁰ | −0.068 | −303 | −303 | −293 | −302 | −293 | 3.54×10¹⁶ |
| 300 | 3×10²⁰ | −0.038 | −204 | −207 | −195 | −203 | −197 | 9.92×10¹⁶ |
| 300 | 10²¹ | +0.001 | −83 | −102 | −79 | −84 | −85 | 2.54×10¹⁷ |
| 600 | 10¹⁷ | −0.521 | −923 | −975 | −933 | −930 | −937 | 1.86×10¹³ |
| 600 | 3×10¹⁷ | −0.464 | −829 | −881 | −838 | −836 | −842 | 5.57×10¹³ |
| 600 | 10¹⁸ | −0.402 | −725 | −777 | −734 | −732 | −738 | 1.86×10¹⁴ |
| 600 | 3×10¹⁸ | −0.345 | −630 | −682 | −640 | −637 | −644 | 5.56×10¹⁴ |
| 600 | 10¹⁹ | −0.283 | −526 | −579 | −536 | −534 | −540 | 1.85×10¹⁵ |
| 600 | 3×10¹⁹ | −0.226 | −431 | −484 | −441 | −439 | −445 | 5.53×10¹⁵ |
| 600 | 10²⁰ | −0.163 | −327 | −381 | −337 | −334 | −341 | 1.81×10¹⁶ |
| 600 | 3×10²⁰ | −0.103 | −229 | −287 | −241 | −238 | −246 | 5.17×10¹⁶ |
| 600 | 10²¹ | −0.031 | −117 | −187 | −133 | −129 | −141 | 1.44×10¹⁷ |
| 900 | 10¹⁷ | −0.802 | −940 | −993 | −953 | −950 | −958 | 1.27×10¹³ |
| 900 | 3×10¹⁷ | −0.716 | −845 | −899 | −858 | −855 | −864 | 3.82×10¹³ |
| 900 | 10¹⁸ | −0.623 | −741 | −795 | −755 | −752 | −760 | 1.27×10¹⁴ |
| 900 | 3×10¹⁸ | −0.538 | −647 | −700 | −660 | −657 | −665 | 3.82×10¹⁴ |
| 900 | 10¹⁹ | −0.444 | −543 | −596 | −556 | −553 | −561 | 1.27×10¹⁵ |
| 900 | 3×10¹⁹ | −0.359 | −448 | −502 | −461 | −458 | −467 | 3.80×10¹⁵ |
| 900 | 10²⁰ | −0.264 | −343 | −398 | −357 | −354 | −363 | 1.25×10¹⁶ |
| 900 | 3×10²⁰ | −0.176 | −247 | −302 | −261 | −258 | −267 | 3.61×10¹⁶ |
| 900 | 10²¹ | −0.070 | −136 | −195 | −153 | −150 | −160 | 1.05×10¹⁷ |

With four different tenths of the k-points left out of the fit, the mean S at 300 K and 10¹⁹ electrons per cm³ is −502.0, −501.9, −501.9 and −502.0.

### Limits

The error bar on a Seebeck coefficient from the bands alone is its largest change when a tenth of the k-points is left out of the fit. That covers the sampling alone, and not the functional or the model. No power factor is given for holes. The holes' conductivity mass is over 3 electron masses, so they would go only about an atomic spacing between collisions, and band transport doesn't describe them. No power factor is given for electrons. The electrons' conductivity mass is over 3 electron masses, so they would go only about an atomic spacing between collisions, and band transport doesn't describe them. The holes are so heavy that they may hop, and the Seebeck coefficient of a band then doesn't apply. The electrons are so heavy that they may hop, and the Seebeck coefficient of a band then doesn't apply. The bands are taken as rigid, and as they are at 0 K. Whether the crystal can be doped so far, or survives these temperatures, isn't decided here.
